# The statistical mechanics of TaBi6SbF40

The nominal charges in TaBi6SbF40 are Ta +5, Bi +5, Sb +5 and F -1. This works out the orderings within each of its polymorphs, which polymorph is lowest at each temperature, and whether it would split into other compounds. These energies come from a learned interatomic potential, not from DFT, and are for static structures at zero pressure. Heights are in meV per atom above the lowest state that the search found. A structure is given by its space group, its conventional cell in Å and degrees, and one atom of each site, with its Wyckoff position and fractional coordinates. Wave vectors and meshes refer to the primitive cell that was calculated, which isn't always the one printed. An atom's neighbours are those within 1.2 times the distance of its nearest, with each distance scaled by the two atoms' covalent radii, and any within the sum of those radii.

## Exchanges

The energy in eV to exchange two atoms and relax, from the cheapest to the dearest exchange tried:
In S1, in a cell of 48 atoms: Sb with Ta, 0.02; Sb with Bi, 0.00 to 0.05; Ta with Bi, 0.00 to 0.03.
In S23, in a cell of 48 atoms: Sb with Ta, 0.02; Sb with Bi, 0.00 to 0.04; Ta with Bi, 0.00 to 0.43.
In S34, in a cell of 48 atoms: Sb with Ta, 0.01; Sb with Bi, 0.01 to 0.03; Ta with Bi, 0.01 to 0.42.
In S2599, in a cell of 48 atoms: Sb with Ta, 0.68; Sb with Bi, -0.18 to 3.71; Ta with Bi, -4.77 to 0.08.

## Framework F1

Framework F1 was taken from state S1. In its cell of 48 atoms, Sb, Ta and Bi share sites, which gives 56 arrangements. With the shared sites taken as alike it has space group C2/m, and 8 symmetry operations map the cell on itself. Symmetry leaves 10 distinct ones, and all were relaxed.

The lowest ordering of F1:
P1; a 8.609, b 8.610, c 10.000, α 95.0, β 95.0, γ 112.5
Ta 0.546 0.458 0.000
Bi 0.015 0.515 0.374
Bi 0.961 0.042 0.001
Bi 0.489 0.991 0.127
Bi 0.489 0.989 0.627
Bi 0.962 0.043 0.501
Bi 0.543 0.462 0.501
Sb 0.004 0.506 0.880
F 0.963 0.281 0.940
F 0.777 0.468 0.443
F 0.328 0.418 0.570
F 0.916 0.830 0.072
F 0.063 0.183 0.172
F 0.676 0.560 0.676
F 0.229 0.521 0.322
F 0.015 0.712 0.833
F 0.680 0.545 0.166
F 0.463 0.328 0.832
F 0.586 0.661 0.938
F 0.345 0.423 0.062
F 0.485 0.777 0.178
F 0.880 0.375 0.211
F 0.096 0.594 0.057
F 0.626 0.120 0.793
F 0.483 0.774 0.677
F 0.780 0.466 0.942
F 0.020 0.728 0.321
F 0.536 0.228 0.058
F 0.587 0.676 0.431
F 0.175 0.090 0.930
F 0.729 0.039 0.060
F 0.537 0.227 0.559
F 0.395 0.896 0.440
F 0.399 0.897 0.940
F 0.826 0.944 0.827
F 0.446 0.329 0.326
F 0.056 0.174 0.677
F 0.831 0.950 0.325
F 0.177 0.087 0.433
F 0.917 0.827 0.568
F 0.882 0.385 0.717
F 0.275 0.984 0.679
F 0.622 0.124 0.293
F 0.109 0.611 0.560
F 0.970 0.278 0.445
F 0.273 0.984 0.175
F 0.726 0.035 0.558
F 0.209 0.516 0.830
Ta has 6 F at 1.82–2.12 Å; Bi has 6 F at 1.93–2.18 Å; Sb has 6 F at 1.84–1.99 Å.
Volume 14.10 Å³/atom. Energy 0.0 meV/atom.

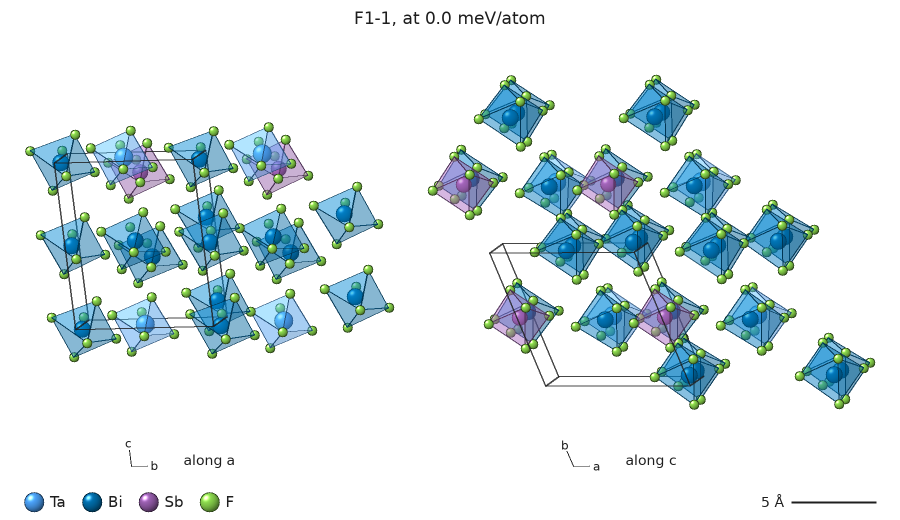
F1-1, at 0.0 meV/atom, seen along a (left) and along c (right), with its conventional cell outlined. Polyhedra are drawn round Ta, Bi and Sb.

The special quasirandom structure of F1, relaxed:
P1; a 8.604, b 8.605, c 10.008, α 95.1, β 95.0, γ 112.4
Ta 0.015 0.513 0.377
Bi 0.016 0.513 0.874
Bi 0.543 0.460 0.001
Bi 0.962 0.041 0.001
Bi 0.489 0.987 0.127
Bi 0.963 0.046 0.500
Bi 0.548 0.461 0.501
Sb 0.498 0.997 0.622
F 0.968 0.276 0.943
F 0.779 0.467 0.441
F 0.332 0.416 0.569
F 0.919 0.827 0.070
F 0.058 0.175 0.176
F 0.679 0.556 0.676
F 0.218 0.523 0.330
F 0.020 0.727 0.823
F 0.677 0.555 0.176
F 0.447 0.328 0.826
F 0.588 0.676 0.934
F 0.329 0.417 0.070
F 0.483 0.773 0.180
F 0.884 0.382 0.220
F 0.109 0.606 0.061
F 0.620 0.118 0.784
F 0.488 0.791 0.670
F 0.778 0.466 0.943
F 0.025 0.716 0.330
F 0.536 0.225 0.058
F 0.587 0.674 0.430
F 0.178 0.085 0.933
F 0.727 0.034 0.059
F 0.541 0.222 0.561
F 0.407 0.906 0.445
F 0.395 0.892 0.941
F 0.829 0.944 0.826
F 0.447 0.324 0.328
F 0.058 0.177 0.676
F 0.826 0.945 0.328
F 0.176 0.086 0.431
F 0.918 0.830 0.568
F 0.879 0.377 0.709
F 0.293 0.986 0.670
F 0.625 0.124 0.292
F 0.094 0.592 0.559
F 0.969 0.278 0.441
F 0.275 0.982 0.179
F 0.723 0.039 0.561
F 0.230 0.518 0.823
Ta has 6 F at 1.82–2.08 Å; Bi has 6 F at 1.93–2.18 Å; Sb has 6 F at 1.84–1.99 Å.
Volume 14.09 Å³/atom. Energy +0.5 meV/atom.

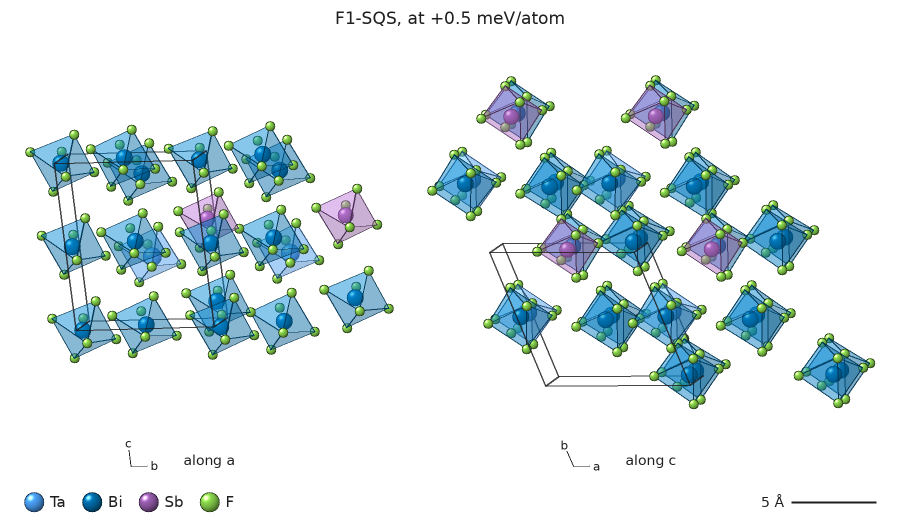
F1-SQS, at +0.5 meV/atom, seen along a (left) and along c (right), with its conventional cell outlined. Polyhedra are drawn round Ta, Bi and Sb.

## Framework F2

Framework F2 was taken from state S23. In its cell of 48 atoms, Sb, Ta and Bi share sites, which gives 56 arrangements. With the shared sites taken as alike it has space group C2, and 2 symmetry operations map the cell on itself. Symmetry leaves 28 distinct ones, and all were relaxed.

The lowest ordering of F2:
P1; a 7.628, b 9.951, c 10.086, α 71.2, β 84.0, γ 71.0
Ta 0.736 0.066 0.500
Bi 0.310 0.755 0.748
Bi 0.312 0.091 0.253
Bi 0.871 0.780 0.001
Bi 0.310 0.252 0.746
Bi 0.739 0.563 0.501
Bi 0.308 0.587 0.256
Sb 0.886 0.277 0.001
F 0.688 0.264 0.392
F 0.100 0.839 0.881
F 0.688 0.891 0.609
F 0.309 0.055 0.865
F 0.899 0.065 0.620
F 0.900 0.985 0.381
F 0.118 0.178 0.370
F 0.499 0.750 0.865
F 0.120 0.762 0.630
F 0.518 0.079 0.382
F 0.302 0.955 0.632
F 0.515 0.160 0.618
F 0.913 0.653 0.884
F 0.707 0.954 0.870
F 0.314 0.288 0.135
F 0.724 0.198 0.125
F 0.304 0.894 0.366
F 0.919 0.387 0.107
F 0.098 0.115 0.117
F 0.496 0.001 0.133
F 0.701 0.768 0.386
F 0.095 0.335 0.884
F 0.700 0.378 0.617
F 0.312 0.556 0.867
F 0.907 0.566 0.631
F 0.906 0.476 0.371
F 0.117 0.674 0.374
F 0.492 0.250 0.868
F 0.115 0.263 0.630
F 0.511 0.579 0.386
F 0.304 0.453 0.633
F 0.514 0.662 0.618
F 0.916 0.152 0.895
F 0.719 0.437 0.880
F 0.307 0.785 0.138
F 0.701 0.694 0.129
F 0.303 0.389 0.371
F 0.911 0.888 0.118
F 0.098 0.608 0.122
F 0.496 0.499 0.137
Ta has 6 F at 1.82–2.09 Å; Bi has 6 F at 1.93–2.16 Å; Sb has 6 F at 1.84–2.01 Å.
Volume 14.27 Å³/atom. Energy +1.9 meV/atom.

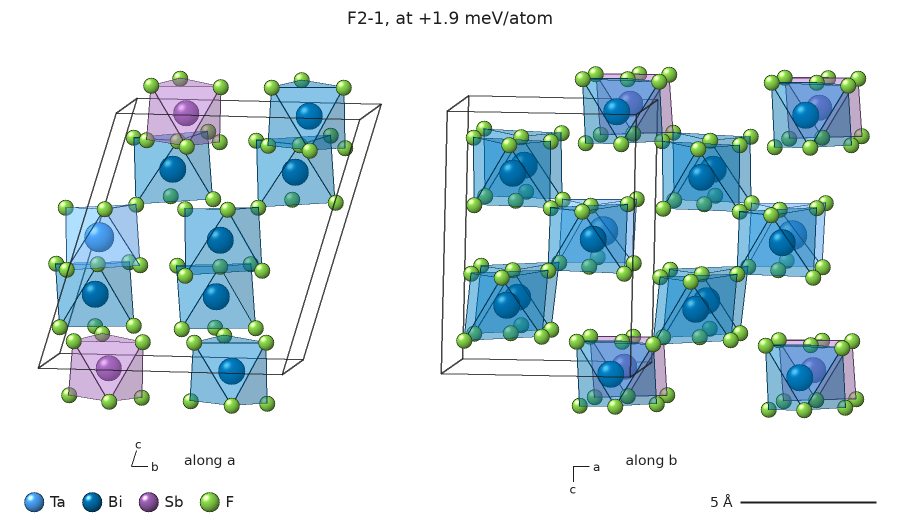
F2-1, at +1.9 meV/atom, seen along a (left) and along b (right), with its conventional cell outlined. Polyhedra are drawn round Ta, Bi and Sb.

The special quasirandom structure of F2, relaxed:
P1; a 7.566, b 10.002, c 10.039, α 71.9, β 84.2, γ 70.8
Ta 0.312 0.255 0.745
Bi 0.305 0.758 0.745
Bi 0.736 0.064 0.499
Bi 0.866 0.782 0.001
Bi 0.743 0.564 0.501
Bi 0.306 0.587 0.255
Bi 0.878 0.280 0.999
Sb 0.309 0.088 0.254
F 0.691 0.267 0.385
F 0.095 0.841 0.881
F 0.689 0.885 0.614
F 0.312 0.065 0.853
F 0.901 0.070 0.630
F 0.902 0.975 0.369
F 0.122 0.170 0.366
F 0.497 0.752 0.863
F 0.110 0.769 0.626
F 0.501 0.079 0.380
F 0.301 0.955 0.631
F 0.503 0.167 0.620
F 0.907 0.655 0.883
F 0.700 0.955 0.871
F 0.313 0.275 0.147
F 0.713 0.194 0.132
F 0.306 0.902 0.360
F 0.921 0.392 0.111
F 0.113 0.108 0.125
F 0.492 0.004 0.142
F 0.703 0.766 0.386
F 0.112 0.331 0.877
F 0.704 0.380 0.615
F 0.307 0.562 0.862
F 0.907 0.571 0.632
F 0.909 0.476 0.369
F 0.114 0.674 0.374
F 0.488 0.252 0.864
F 0.114 0.274 0.636
F 0.514 0.578 0.384
F 0.311 0.445 0.638
F 0.512 0.664 0.616
F 0.921 0.144 0.890
F 0.710 0.449 0.868
F 0.306 0.782 0.137
F 0.698 0.695 0.129
F 0.304 0.392 0.370
F 0.909 0.889 0.118
F 0.095 0.609 0.120
F 0.496 0.497 0.136
Ta has 6 F at 1.86–2.02 Å; Bi has 6 F at 1.93–2.19 Å; Sb has 6 F at 1.85–1.99 Å.
Volume 14.20 Å³/atom. Energy +11.8 meV/atom.

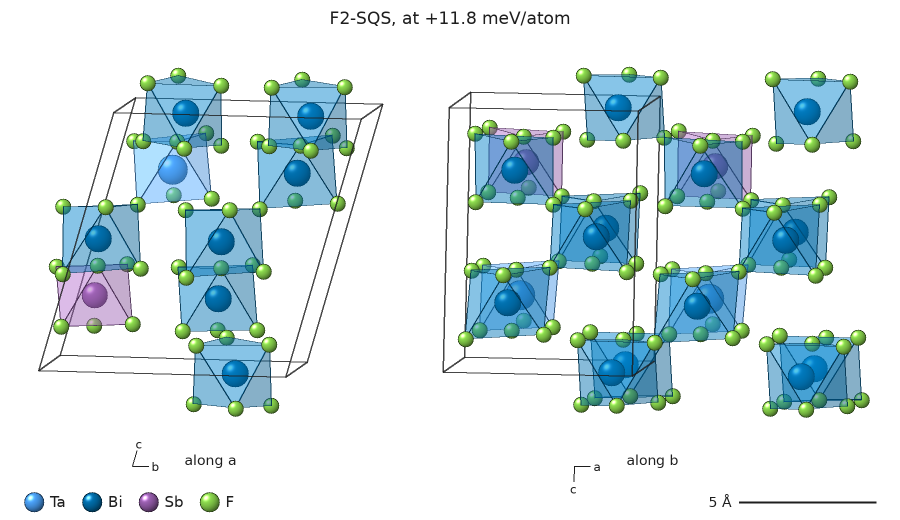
F2-SQS, at +11.8 meV/atom, seen along a (left) and along b (right), with its conventional cell outlined. Polyhedra are drawn round Ta, Bi and Sb.

## Framework F3

Framework F3 was taken from state S34. In its cell of 48 atoms, Sb, Ta and Bi share sites, which gives 56 arrangements. With the shared sites taken as alike it has space group P1, and 2 symmetry operations map the cell on itself. Symmetry leaves 28 distinct ones, and all were relaxed.

The lowest ordering of F3:
P1; a 7.692, b 9.988, c 10.439, α 65.9, β 76.7, γ 70.2
Ta 0.277 0.259 0.002
Bi 0.677 0.396 0.250
Bi 0.269 0.761 0.001
Bi 0.735 0.911 0.756
Bi 0.195 0.407 0.495
Bi 0.733 0.411 0.756
Bi 0.198 0.910 0.495
Sb 0.663 0.901 0.247
F 0.344 0.136 0.895
F 0.666 0.290 0.134
F 0.302 0.354 0.114
F 0.612 0.018 0.355
F 0.077 0.670 0.125
F 0.133 0.426 0.879
F 0.911 0.740 0.875
F 0.430 0.332 0.366
F 0.872 0.482 0.125
F 0.818 0.215 0.386
F 0.514 0.827 0.885
F 0.031 0.421 0.372
F 0.474 0.579 0.124
F 0.211 0.613 0.380
F 0.760 0.296 0.638
F 0.355 0.392 0.623
F 0.725 0.028 0.869
F 0.177 0.202 0.613
F 0.965 0.987 0.624
F 0.566 0.085 0.633
F 0.329 0.638 0.886
F 0.652 0.797 0.139
F 0.281 0.866 0.118
F 0.611 0.520 0.365
F 0.093 0.179 0.118
F 0.126 0.942 0.865
F 0.909 0.241 0.876
F 0.435 0.838 0.359
F 0.851 0.979 0.129
F 0.804 0.730 0.374
F 0.513 0.326 0.886
F 0.041 0.922 0.367
F 0.476 0.074 0.127
F 0.213 0.116 0.380
F 0.762 0.797 0.636
F 0.365 0.892 0.618
F 0.720 0.528 0.869
F 0.183 0.704 0.610
F 0.962 0.487 0.624
F 0.563 0.583 0.634
Ta has 6 F at 1.82–2.12 Å; Bi has 6 F at 1.93–2.15 Å; Sb has 6 F at 1.84–2.01 Å.
Volume 14.26 Å³/atom. Energy +2.8 meV/atom.

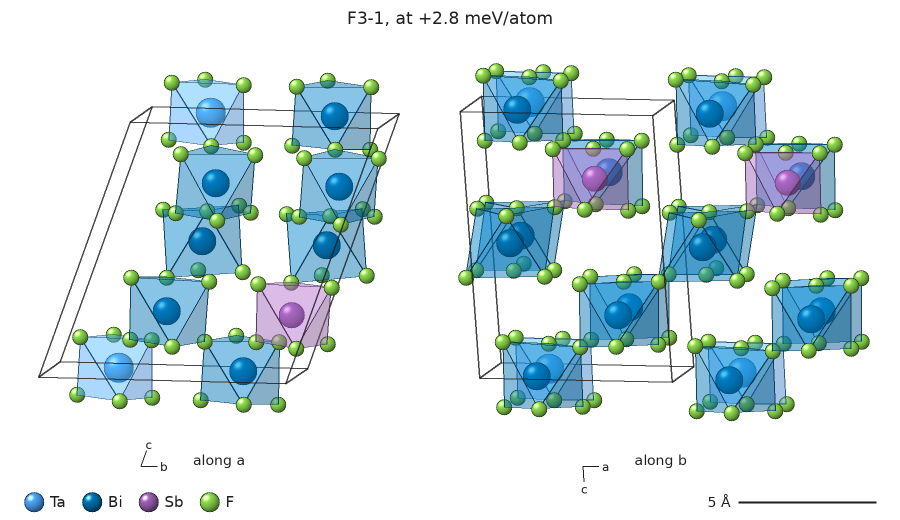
F3-1, at +2.8 meV/atom, seen along a (left) and along b (right), with its conventional cell outlined. Polyhedra are drawn round Ta, Bi and Sb.

The special quasirandom structure of F3, relaxed:
P1; a 7.622, b 10.021, c 10.395, α 66.2, β 76.4, γ 70.4
Ta 0.201 0.407 0.494
Bi 0.682 0.399 0.248
Bi 0.273 0.763 0.000
Bi 0.677 0.897 0.248
Bi 0.269 0.262 0.000
Bi 0.739 0.410 0.752
Bi 0.192 0.905 0.497
Sb 0.735 0.910 0.756
F 0.326 0.140 0.885
F 0.659 0.293 0.137
F 0.287 0.364 0.118
F 0.610 0.023 0.362
F 0.077 0.677 0.127
F 0.127 0.443 0.866
F 0.905 0.751 0.871
F 0.425 0.339 0.369
F 0.879 0.483 0.120
F 0.813 0.218 0.388
F 0.526 0.831 0.880
F 0.039 0.421 0.377
F 0.478 0.581 0.123
F 0.213 0.605 0.386
F 0.763 0.297 0.633
F 0.354 0.393 0.618
F 0.720 0.024 0.864
F 0.187 0.210 0.603
F 0.952 0.983 0.631
F 0.573 0.072 0.641
F 0.336 0.640 0.885
F 0.663 0.790 0.134
F 0.292 0.867 0.116
F 0.616 0.524 0.363
F 0.071 0.177 0.127
F 0.132 0.943 0.865
F 0.917 0.242 0.870
F 0.427 0.833 0.365
F 0.873 0.984 0.120
F 0.816 0.719 0.385
F 0.518 0.327 0.885
F 0.025 0.919 0.375
F 0.473 0.078 0.123
F 0.205 0.111 0.383
F 0.759 0.798 0.646
F 0.355 0.893 0.622
F 0.726 0.525 0.868
F 0.176 0.702 0.615
F 0.976 0.481 0.618
F 0.572 0.584 0.631
Ta has 6 F at 1.86–2.01 Å; Bi has 6 F at 1.93–2.19 Å; Sb has 6 F at 1.84–2.00 Å.
Volume 14.16 Å³/atom. Energy +11.5 meV/atom.

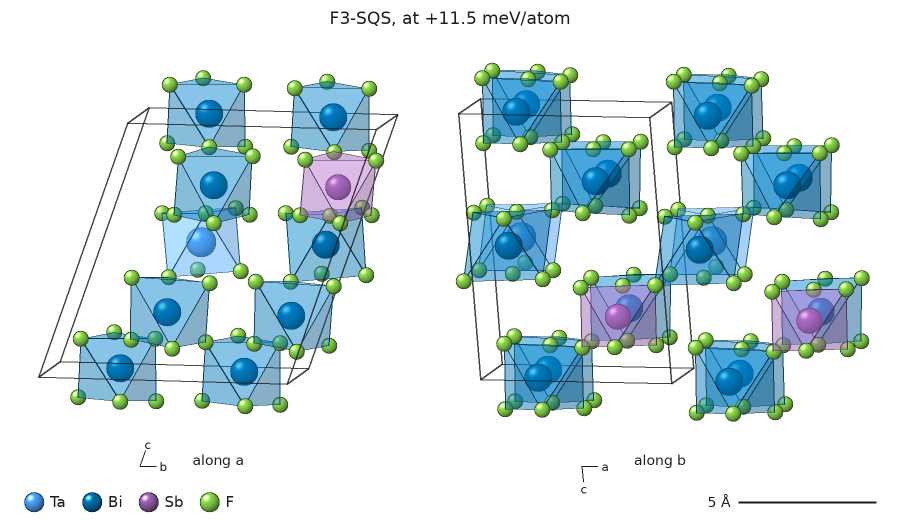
F3-SQS, at +11.5 meV/atom, seen along a (left) and along b (right), with its conventional cell outlined. Polyhedra are drawn round Ta, Bi and Sb.

## Framework F4

Framework F4 was taken from state S2599. In its cell of 48 atoms, Sb, Ta and Bi share sites, which gives 56 arrangements. With the shared sites taken as alike it has space group P1, and 1 symmetry operations map the cell on itself. Symmetry leaves 56 distinct ones, and all were relaxed. In 21 the atoms left the framework as they relaxed.

At 300 K, kT = 0.02585 eV. For F4, the 10 largest terms g exp(−ΔE/kT), with ΔE in eV for the cell of 48 atoms above its lowest ordering, and g the number of arrangements that an ordering stands for:
1 × exp(−0.0000/0.02585) = 1
1 × exp(−0.3022/0.02585) = 8.393e-06
1 × exp(−0.5167/0.02585) = 2.091e-09
1 × exp(−0.5241/0.02585) = 1.568e-09
1 × exp(−0.5424/0.02585) = 7.743e-10
1 × exp(−0.7262/0.02585) = 6.317e-13
1 × exp(−0.8992/0.02585) = 7.826e-16
1 × exp(−1.4690/0.02585) = 2.095e-25
1 × exp(−1.4724/0.02585) = 1.84e-25
1 × exp(−1.5325/0.02585) = 1.8e-26
The other 46 orderings add 0.
Z = 1, so F = −kT ln Z = 0.0000 eV for the cell, or 0.00 meV/atom. The mean ΔE is 0.0000 eV, so S = ln Z + ⟨ΔE⟩/kT = 0.000 + 0.000 = 0.000 k for the cell, against ln 56 = 4.025 k for a random arrangement.

At 900 K, kT = 0.07756 eV. For F4, the 10 largest terms g exp(−ΔE/kT), with ΔE in eV for the cell of 48 atoms above its lowest ordering, and g the number of arrangements that an ordering stands for:
1 × exp(−0.0000/0.07756) = 1
1 × exp(−0.3022/0.07756) = 0.02032
1 × exp(−0.5167/0.07756) = 0.001279
1 × exp(−0.5241/0.07756) = 0.001162
1 × exp(−0.5424/0.07756) = 0.0009183
1 × exp(−0.7262/0.07756) = 8.58e-05
1 × exp(−0.8992/0.07756) = 9.216e-06
1 × exp(−1.4690/0.07756) = 5.939e-09
1 × exp(−1.4724/0.07756) = 5.688e-09
1 × exp(−1.5325/0.07756) = 2.621e-09
The other 46 orderings add 1.665e-09.
Z = 1.024, so F = −kT ln Z = -0.0018 eV for the cell, or -0.04 meV/atom. The mean ΔE is 0.0078 eV, so S = ln Z + ⟨ΔE⟩/kT = 0.023 + 0.100 = 0.124 k for the cell, against ln 56 = 4.025 k for a random arrangement.

For F4 against temperature: the mean energy and the free energy of the arrangements (meV/atom above the lowest state, without vibrations), their entropy and heat capacity (k per atom), the lowest ordering's share, and the Warren–Cowley parameters of nearest shared sites (Sb-Ta, Sb-Bi, Ta-Bi), which are negative where unlike neighbours are commoner than by chance. Where the atoms' sizes differ much, that shell can miss the longer bonds, and since the parameters are normalised by the overall composition they can then pass their usual bounds. An ordering's symmetry copies count as arrangements here. A random arrangement's entropy is 0.084 k per atom.
100 K: E +84.6, F +84.6, S 0.000, C 0.000, lowest 100%, α 1.00 0.03 0.03
200 K: E +84.6, F +84.6, S 0.000, C 0.000, lowest 100%, α 1.00 0.03 0.03
300 K: E +84.6, F +84.6, S 0.000, C 0.000, lowest 100%, α 1.00 0.03 0.03
450 K: E +84.6, F +84.6, S 0.000, C 0.001, lowest 100%, α 1.00 0.03 0.03
600 K: E +84.6, F +84.6, S 0.000, C 0.002, lowest 100%, α 1.00 0.03 0.03
750 K: E +84.7, F +84.6, S 0.001, C 0.005, lowest 99%, α 1.00 0.04 0.03
900 K: E +84.8, F +84.6, S 0.003, C 0.009, lowest 98%, α 0.99 0.04 0.02; 2.1% has left the framework
1050 K: E +84.9, F +84.5, S 0.004, C 0.014, lowest 96%, α 0.98 0.05 0.01; 3.8% has left the framework
1200 K: E +85.1, F +84.5, S 0.006, C 0.018, lowest 93%, α 0.95 0.06 -0.01; 5.8% has left the framework
1500 K: E +85.7, F +84.2, S 0.011, C 0.024, lowest 87%, α 0.87 0.08 -0.04; 10% has left the framework
1800 K: E +86.4, F +83.9, S 0.016, C 0.028, lowest 80%, α 0.76 0.11 -0.09; 15% has left the framework

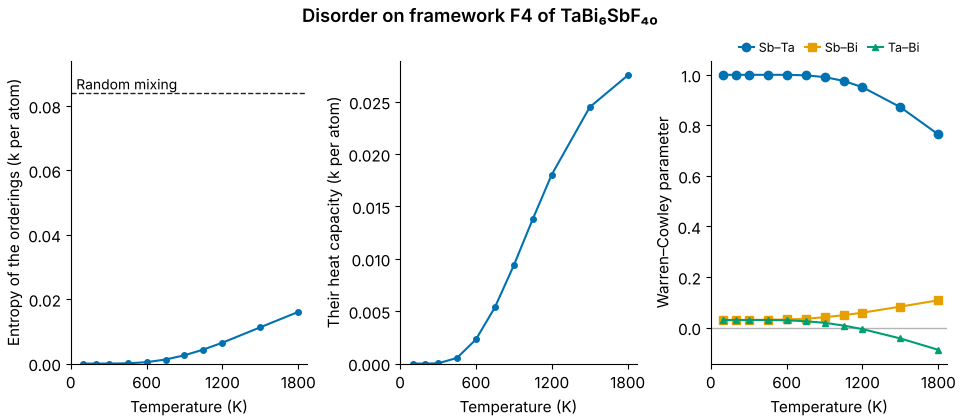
The orderings of framework F4 in equilibrium, without vibrations. Their entropy is 0.000 k per atom at 300 K and 0.003 at 900 K, against 0.084 for random mixing. A negative Warren–Cowley parameter means that unlike neighbours are commoner than by chance.

The lowest ordering of F4:
P1; a 7.871, b 8.188, c 13.439, α 92.3, β 96.6, γ 114.0
Ta 0.385 0.775 0.429
Bi 0.349 0.643 0.811
Bi 0.051 0.213 0.023
Bi 0.574 0.320 0.957
Bi 0.188 0.145 0.320
Bi 0.335 0.835 0.112
Bi 0.750 0.513 0.252
Sb 0.844 0.704 0.743
F 0.734 0.477 0.793
F 0.070 0.172 0.882
F 0.607 0.304 0.506
F 0.123 0.650 0.413
F 0.340 0.336 0.039
F 0.051 0.111 0.525
F 0.721 0.582 0.993
F 0.359 0.743 0.281
F 0.089 0.254 0.175
F 0.403 0.841 0.564
F 0.633 0.934 0.425
F 0.996 0.966 0.047
F 0.612 0.634 0.179
F 0.024 0.657 0.684
F 0.269 0.024 0.204
F 0.667 0.617 0.629
F 0.366 0.030 0.011
F 0.996 0.789 0.866
F 0.414 0.563 0.439
F 0.827 0.232 0.676
F 0.945 0.934 0.286
F 0.308 0.546 0.672
F 0.495 0.342 0.281
F 0.098 0.510 0.842
F 0.671 0.337 0.119
F 0.375 0.885 0.791
F 0.643 0.753 0.805
F 0.431 0.723 0.957
F 0.983 0.644 0.196
F 0.776 0.640 0.381
F 0.921 0.936 0.706
F 0.604 0.979 0.159
F 0.778 0.155 0.984
F 0.999 0.925 0.508
F 0.074 0.461 0.033
F 0.317 0.987 0.400
F 0.458 0.255 0.563
F 0.682 0.118 0.725
F 0.399 0.428 0.846
F 0.848 0.344 0.303
Ta has 6 F at 1.85–2.05 Å; Bi has 3 to 6 F at 1.93–2.36 Å (uncounted ones from 2.43); Sb has 6 F at 1.85–2.04 Å.
Volume 16.30 Å³/atom. Energy +84.6 meV/atom.

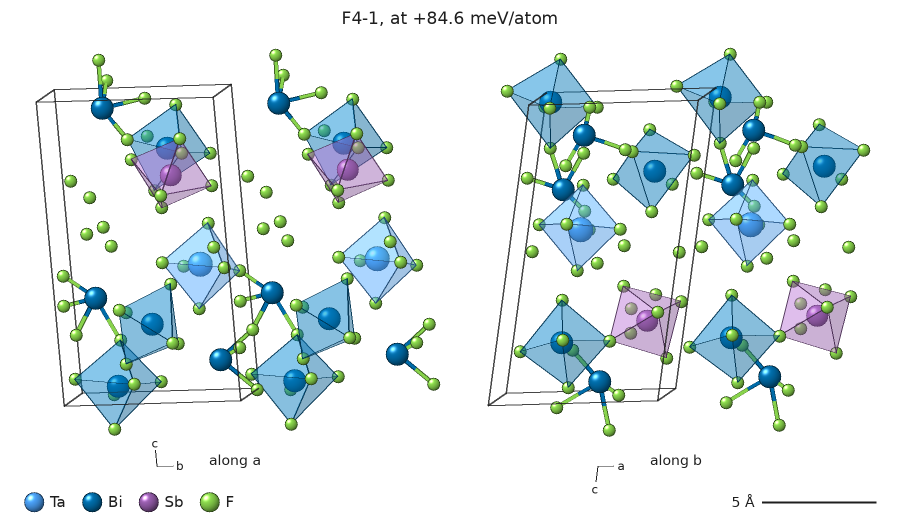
F4-1, at +84.6 meV/atom, seen along a (left) and along b (right), with its conventional cell outlined. Polyhedra are drawn round Ta, Bi and Sb where four to nine neighbours enclose it.

The special quasirandom structure of F4, relaxed:
P1; a 7.754, b 7.793, c 12.902, α 95.0, β 91.0, γ 112.3
Ta 0.765 0.935 0.000
Bi 0.370 0.676 0.206
Bi 0.237 0.610 0.541
Bi 0.738 0.465 0.062
Bi 0.292 0.195 0.318
Bi 0.205 0.637 0.866
Bi 0.512 0.248 0.760
Sb 0.863 0.814 0.687
F 0.496 0.211 0.151
F 0.886 0.855 0.104
F 0.720 0.404 0.483
F 0.391 0.870 0.525
F 0.639 0.652 0.983
F 0.731 0.990 0.485
F 0.430 0.307 0.032
F 0.294 0.693 0.701
F 0.754 0.860 0.851
F 0.097 0.608 0.414
F 0.040 0.403 0.595
F 0.003 0.071 0.962
F 0.411 0.436 0.816
F 0.386 0.921 0.279
F 0.010 0.746 0.792
F 0.225 0.357 0.438
F 0.987 0.622 0.975
F 0.223 0.031 0.129
F 0.474 0.579 0.566
F 0.723 0.179 0.300
F 0.034 0.060 0.706
F 0.445 0.656 0.350
F 0.719 0.457 0.709
F 0.580 0.878 0.134
F 0.676 0.326 0.899
F 0.102 0.641 0.200
F 0.234 0.384 0.219
F 0.304 0.591 0.055
F 0.326 0.056 0.831
F 0.378 0.202 0.624
F 0.009 0.049 0.297
F 0.030 0.383 0.820
F 0.800 0.179 0.066
F 0.099 0.971 0.421
F 0.533 0.938 0.954
F 0.037 0.750 0.591
F 0.681 0.507 0.408
F 0.866 0.342 0.274
F 0.582 0.579 0.188
F 0.640 0.080 0.724
Ta has 7 F at 1.85–2.23 Å; Bi has 4 to 7 F at 1.94–2.53 Å (uncounted ones from 2.52); Sb has 3 F at 1.87–2.01 Å.
Volume 14.95 Å³/atom. Energy +267.0 meV/atom.

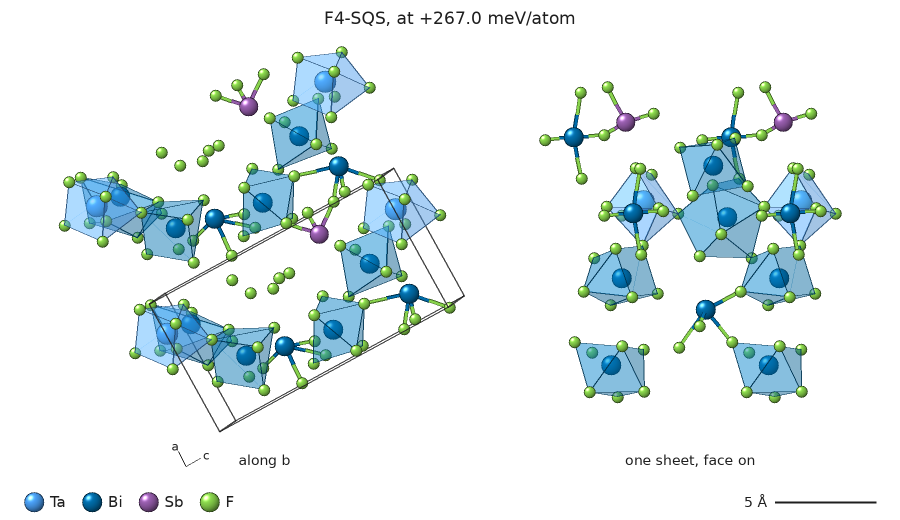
F4-SQS, at +267.0 meV/atom, seen along b (left) and as one sheet, face on (right), with its conventional cell outlined. Polyhedra are drawn round Ta and Bi where four to nine neighbours enclose it.

## Competing phases

79 phases of these elements were relaxed in the same potential. They are known or predicted structures, some with an element swapped. The lowest mixture of them with the composition TaBi6SbF40, by shares of the atoms, with formation energies in eV per atom:
0.7500 of BiF5 (I4/m), -1.7090
0.2500 of TaSbF10 (P-1), -2.8045
The mixture's formation energy is -1.9829 and that of the lowest state of TaBi6SbF40 is -1.9808 eV per atom, so the crystal lies 2.1 meV/atom above the mixture at 0 K, without zero-point energy. At 0 K in this potential, TaBi6SbF40 is unstable against decomposition into BiF5 and TaSbF10. A competing phase that the list lacks would raise that height.

Other phases, with the space group that each started in, its formation energy in eV per atom and its height in meV per atom above that mixture's plane, which isn't unique, as the mixture has fewer phases than elements:
TaF5 (C2/m) -3.299, 0
BiSbF8 (P21/m) -2.355, 0
TaSb3F20 (C2) -2.555, +2
BiSb3F20 (C2) -2.156, +4
BiF5 (P-1) -1.700, +9
TaF5 (P212121) -3.290, +9
TaF5 (Pnma) -3.289, +10
SbF5 (I4/m) -2.298, +12
SbF5 (C2/c) -2.294, +16
SbF5 (P-1) -2.294, +16
BiF5 (P21/c) -1.692, +17
SbF5 (P21/c) -2.290, +20
TaBiF8 (P21/m) -2.917, +31
Bi2F7 (P21/m) -2.135, +49
Bi4F15 (R-3c) -2.018, +66
BiF4 (I41/amd) -1.924, +70
BiF3 (Pnma) -2.344, +78
BiF3 (Ama2) -2.331, +91
SbF6 (P212121) -1.904, +117
BiF3 (P63/mmc) -2.295, +126
Sb2F13 (P-1) -1.749, +156
Bi2F13 (P-1) -1.265, +159
Ta2F13 (P-1) -2.527, +169
Sb7F29 (P21/c) -2.367, +281
F2 (C2/c) 0.000, +283
F2 (Cmce) 0.001, +284
F2 (C2/m) 0.002, +285
SbF4 (P21/c) -2.380, +335
Sb11F43 (P21/c) -2.383, +377
Sb4F15 (Pca21) -2.388, +456
Sb2F7 (P21/m) -2.396, +589
SbF3 (Ama2) -2.393, +931
SbF3 (Pnma) -2.383, +941
SbF3 (Pna21) -2.380, +944
Ta2F5 (Im-3m) -2.814, +2638
Bi (R-3m) 0.000, +8837
Bi (P21/m) 0.022, +8859
Bi (P21/m) 0.038, +8875
Bi (R-3m) 0.043, +8880
Bi11Sb (Cm) 0.005, +9143
Bi9Sb (Cm) 0.006, +9204
Bi7Sb (Cm) 0.007, +9295
Bi5Sb (C2/m) 0.009, +9447
Bi13Sb3 (Pm) 0.012, +9526
Bi3Sb (R3m) 0.016, +9754
Bi7Sb3 (R3m) 0.019, +9938
Bi2Sb (Cc) 0.019, +10058
Bi5Sb3 (Cm) 0.021, +10210
Bi3Sb2 (Cm) 0.022, +10301
Bi3Sb2 (Cm) 0.022, +10302
Bi7Sb5 (Cm) 0.022, +10362
BiSb (R3m) 0.025, +10665
Bi5Sb7 (Cm) 0.022, +10963
Bi2Sb3 (Cm) 0.021, +11022
BiSb2 (Cm) 0.020, +11261
BiSb3 (R-3m) 0.014, +11556
BiSb3 (Pmm2) 0.025, +11567
BiSb5 (Cc) 0.011, +11853
BiSb7 (Pm) 0.009, +12002
BiSb9 (Cm) 0.007, +12090
BiSb11 (Cm) 0.006, +12149
BiSb15 (P1) 0.005, +12223
Sb (R-3m) 0.000, +12443
Sb (Pmma) 0.044, +12487
Sb (Pm-3m) 0.044, +12487
TaSb2 (C2/m) -0.270, +14151
Ta5Sb4 (I4/m) -0.265, +15474
Ta3Sb (Pm-3n) -0.193, +16700
Ta5Sb (Cmmm) -0.082, +17306
Ta7Sb (F4132) -0.126, +17509
Ta15Sb (Fm-3) -0.059, +17946
Ta (Im-3m) 0.000, +18376
Ta (P-421m) 0.008, +18384
Ta (P42/mnm) 0.008, +18384

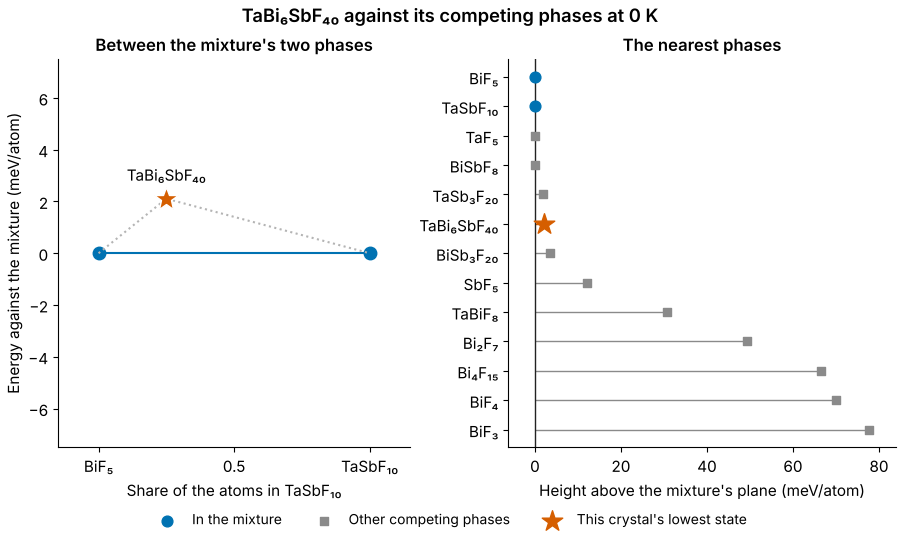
At 0 K the lowest state of TaBi6SbF40 lies 2.1 meV/atom above the lowest mixture of the competing phases that were tried, which by shares of the atoms is 75% BiF5 and 25% TaSbF10. On the right, the lowest form of each nearby phase is set against a plane through the mixture's energies. With fewer phases than elements that plane isn't unique, so the other phases' heights depend on its choice.

## The polymorphs against temperature

A polymorph is one ordered structure, or one framework with all its orderings, and states of nearly the same structure count as one. Its free energy is its static energy, with the free energy of its own orderings if it has any, plus harmonic vibrations, which for a framework are interpolated between those of up to three orderings. The symmetry copies of a framework's lowest ordering don't count as entropy in it, though some may remain where its symmetry wasn't found. Polymorphs don't mix: at each temperature the crystal takes the one of lowest free energy. The harmonic estimate flatters floppy frameworks, above all when hot, and knows nothing of melting. Orderings are worked out for only a few frameworks at most, so any other polymorph has no entropy of mixing, and its free energy is an upper bound.

The polymorphs in order of free energy at 300 K, with the space group (at a tolerance of its own, so it can differ from the other tables') and the volume in Å³/atom of the lowest state, and the energy in meV per atom above the products: static, and then the free energy at 100, 300, 600 and 900 K:
F1, P1, 14.10: +2.1; +2.7, +2.5, +42.4, +131.8 (orderings of one framework)
F2, P1, 14.27: +4.0; +4.1, +3.4, +41.7, +129.8 (orderings of one framework)
F3, P1, 14.26: +4.9; +4.8, +3.9, +42.3, +130.3 (orderings of one framework)
S54, P2, 13.92: +5.9; +6.4, +7.2, +48.0, +138.7
S45, P1, 14.19: +5.5; +6.4, +7.5, +49.0, +140.1
S59, P1, 13.93: +6.2; +6.7, +7.6, +48.6, +139.3
S62, P2, 13.93: +6.5; +6.9, +7.8, +48.8, +139.5
S67, P2, 13.94: +6.6; +7.1, +8.0, +49.0, +139.8
S100, P1, 15.78: +10.6; +9.8, +8.4, +45.6, +132.6
S79, P1, 15.55: +8.8; +8.7, +8.4, +47.5, +136.2
S104, P1, 15.77: +10.6; +9.9, +8.4, +45.8, +132.9 (its lowest state is S99)
S82, P1, 14.16: +9.3; +8.9, +8.5, +47.6, +136.3 (its lowest state is S81)
S70, P1, 14.22: +8.0; +8.3, +8.6, +48.7, +138.6 (its lowest state is S68)
S88, P1, 15.34: +9.5; +9.2, +8.7, +47.4, +135.8 (its lowest state is S86)
S77, P1, 14.37: +8.1; +8.8, +10.1, +51.1, +141.9 (its lowest state is S69)
S209, P1, 15.66: +14.5; +13.4, +11.1, +47.4, +133.4 (soft modes, so its free energy is rough)
S190, P1, 15.98: +13.7; +13.2, +11.7, +49.0, +136.1 (its lowest state is S182)
S245, P1, 16.27: +15.8; +14.8, +13.0, +50.0, +136.6

Would TaBi6SbF40 split into other compounds? At each temperature in K, its lowest polymorph, that polymorph's free energy in meV per atom above the products', so that it splits where this is positive, and the reaction:
0 (static): S1, +2.1; TaBi6SbF40 → 6 BiF5 + TaSbF10
100: F1, +2.7; TaBi6SbF40 → 6 BiF5 + TaSbF10
200: F1, +2.6; TaBi6SbF40 → 6 BiF5 + TaSbF10
300: F1, +2.5; TaBi6SbF40 → 6 BiF5 + TaSbF10
450: F1, +5.4; 4 TaBi6SbF40 → 20 BiF5 + 4 BiSbF8 + Ta4F20 (gas) + 4 F2 (gas)
600: F2, +41.7; 4 TaBi6SbF40 → 24 BiF5 (gas) + Ta4F20 (gas) + 4 SbF5 (gas)
750: F2, +85.4; TaBi6SbF40 → 6 BiF5 (gas) + TaF5 (gas) + SbF5 (gas)
900: F2, +129.8; TaBi6SbF40 → 6 BiF5 (gas) + TaF5 (gas) + SbF5 (gas)

In this potential, at 100, 200 and 300 K TaBi6SbF40 is within 5 meV/atom of BiF5 and TaSbF10, which is taken as too close to call; at 450 K it is unstable, and would split into BiF5, BiSbF8, F2 gas and Ta4F20 gas; at 600 K it is unstable, and would split into BiF5 gas, SbF5 gas and Ta4F20 gas; at 750 and 900 K it is unstable, and would split into BiF5 gas, SbF5 gas and TaF5 gas. The products are the lowest mixture of the competing phases at each temperature, as ordered harmonic solids or ideal gases at 1 bar. There are no liquids, so a temperature at which a gas appears is rough. They form no solid solutions, which flatters a hot crystal. Nothing here says how fast it would split. Among the products at 0 K, TaSbF10 came from a known structure with an element swapped. BiF5 and TaSbF10 had over 1% of imaginary modes in a small supercell, which were counted as real, so the products' free energy is rough.

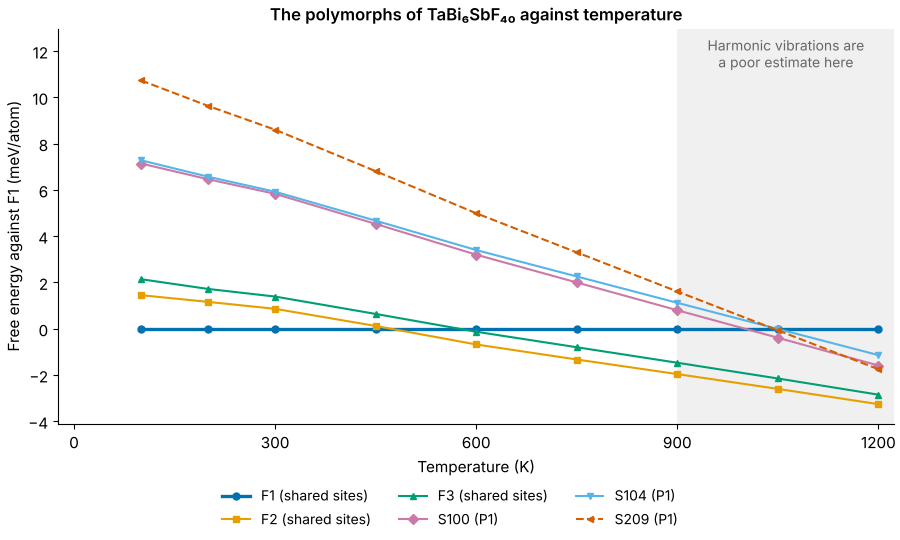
The free energies of the 6 polymorphs that come nearest to the lowest at some temperature up to 900 K, each with harmonic vibrations and any orderings of its own. The lowest is F1 from 100 to 450 K and F2 from 600 to 900 K. The next is F2 at 300 K, 0.9 meV/atom higher, and F3 at 900 K, 0.5 meV/atom higher. Dashed lines are rough: S209 owes much to soft modes, where the harmonic estimate is poor.

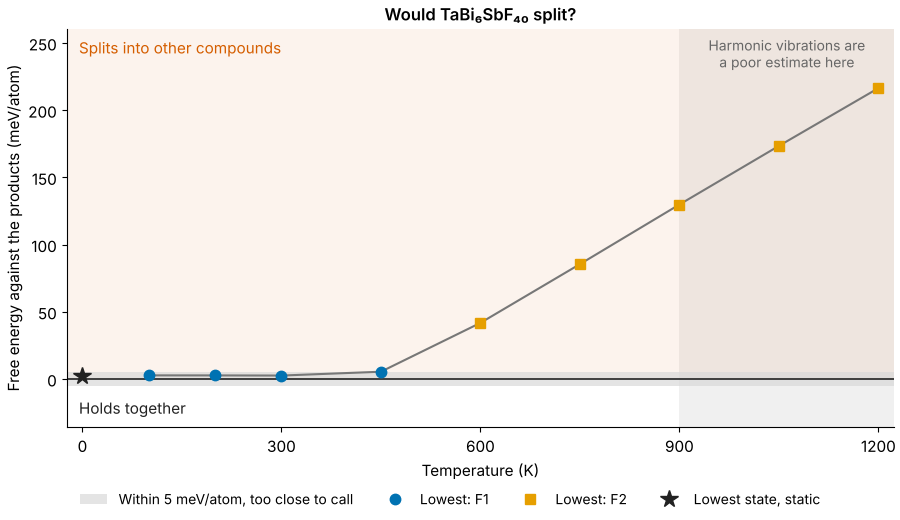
The free energy of the lowest polymorph against the lowest products at each temperature, in the learned potential with harmonic vibrations on both sides. It lies at +2.5 meV/atom at 300 K and +129.8 at 900 K. The products are BiF5 and TaSbF10 at 300 K, and BiF5 gas, SbF5 gas and TaF5 gas at 900 K. They form no solid solutions, and nothing is allowed to melt.
